# Permittivity and Born charges: Y3Ga5B8O24, polymorph F1

The nominal charges in Y3Ga5B8O24 are Y +3, Ga +3, B +3 and O -2.

The state of this polymorph that was run is F1-1.

## The electrons' response

A steady field polarises the electrons while the nuclei stay where they are. Density-functional perturbation theory gives that response, local fields included, here in r²SCAN in our DFT code, starting from a mesh of 4×3×2 k-points. The cell is the one that was relaxed for the vibrations, in r²SCAN+rVV10, and the axes are its Cartesian ones. The gap in this run is 5.15 eV.

It returned the following, as our script lays it out, with the sites numbered from 0 in the order B1, B2, B3, B4, B5, B6, B7, B8, O1, O2, O3, O4, O5, O6, O7, O8, O9, O10, O11, O12, O13, O14, O15, O16, O17, O18, O19, O20, O21, O22, O23, O24, Ga1, Ga2, Ga3, Ga4, Ga5, Y1, Y2, Y3.

```
  ε∞ (high-frequency dielectric tensor):
        3.479347     0.001148    -0.002795
        0.001148     3.484949     0.002254
       -0.002795     0.002254     3.170388
  Born effective charges Z* (e; rows j = field, columns β = displacement):
    site 0:
          2.863300    -0.004048     0.046545
         -0.006758     2.867240     0.016993
          0.074045     0.004408     0.880522
    site 1:
          2.868351    -0.007893     0.096271
         -0.029773     2.915921    -0.089277
          0.094256    -0.100944     0.906863
    site 2:
          2.868351    -0.007893     0.096271
         -0.029773     2.915921    -0.089277
          0.094256    -0.100944     0.906863
    site 3:
          2.863300    -0.004048     0.046545
         -0.006758     2.867240     0.016993
          0.074045     0.004408     0.880522
    site 4:
          2.853027     0.035677    -0.042603
         -0.000437     2.875859    -0.013691
         -0.068469    -0.001822     0.866557
    site 5:
          2.896640     0.062009    -0.092633
         -0.016561     2.849436     0.099558
         -0.094721     0.110706     0.935925
    site 6:
          2.896640     0.062009    -0.092633
         -0.016561     2.849436     0.099558
         -0.094721     0.110706     0.935925
    site 7:
          2.853027     0.035677    -0.042603
         -0.000437     2.875859    -0.013691
         -0.068469    -0.001822     0.866557
    site 8:
         -1.950634    -0.368880    -0.417889
         -0.376936    -2.392840     0.136006
         -0.395918     0.118939    -1.543652
    site 9:
         -1.989390    -0.384038    -0.380745
         -0.396305    -2.464372     0.172064
         -0.334827     0.182267    -1.511272
    site 10:
         -2.579134    -0.016312     0.022967
         -0.029819    -1.730099    -0.453940
          0.000839    -0.400403    -1.573472
    site 11:
         -2.608397     0.041936     0.021049
          0.009264    -1.766491    -0.444127
         -0.000629    -0.410507    -1.525532
    site 12:
         -1.962819     0.362649     0.346195
          0.369757    -2.359767     0.284924
          0.302046     0.277724    -1.569233
    site 13:
         -1.945541     0.384265     0.416637
          0.377554    -2.464580     0.195401
          0.400914     0.139051    -1.515911
    site 14:
         -2.608397     0.041936     0.021049
          0.009264    -1.766491    -0.444127
         -0.000629    -0.410507    -1.525532
    site 15:
         -2.579134    -0.016312     0.022967
         -0.029819    -1.730099    -0.453940
          0.000839    -0.400403    -1.573472
    site 16:
         -1.930829     0.386713     0.286654
          0.405792    -2.330577     0.273094
          0.205910     0.244039    -1.496904
    site 17:
         -1.983934     0.398225     0.380401
          0.384641    -2.367847     0.258409
          0.337741     0.235012    -1.529292
    site 18:
         -1.989390    -0.384038    -0.380745
         -0.396305    -2.464372     0.172064
         -0.334827     0.182267    -1.511272
    site 19:
         -1.950634    -0.368880    -0.417889
         -0.376936    -2.392840     0.136006
         -0.395918     0.118939    -1.543652
    site 20:
         -1.934920    -0.350688    -0.408031
         -0.367698    -2.417706     0.188606
         -0.365023     0.166071    -1.563053
    site 21:
         -1.920100    -0.402555    -0.362892
         -0.382057    -2.302197     0.186930
         -0.314624     0.123757    -1.498832
    site 22:
         -2.594403    -0.031872     0.077246
         -0.024583    -1.774036    -0.429656
          0.113347    -0.394651    -1.534677
    site 23:
         -2.586469    -0.051831     0.027507
          0.014091    -1.689894    -0.379869
          0.068573    -0.294234    -1.481524
    site 24:
         -1.983934     0.398225     0.380401
          0.384641    -2.367847     0.258409
          0.337741     0.235012    -1.529292
    site 25:
         -1.930829     0.386713     0.286654
          0.405792    -2.330577     0.273094
          0.205910     0.244039    -1.496904
    site 26:
         -2.586469    -0.051831     0.027507
          0.014091    -1.689894    -0.379869
          0.068573    -0.294234    -1.481524
    site 27:
         -2.594403    -0.031872     0.077246
         -0.024583    -1.774036    -0.429656
          0.113347    -0.394651    -1.534677
    site 28:
         -1.945541     0.384265     0.416637
          0.377554    -2.464580     0.195401
          0.400914     0.139051    -1.515911
    site 29:
         -1.962819     0.362649     0.346195
          0.369757    -2.359767     0.284924
          0.302046     0.277724    -1.569233
    site 30:
         -1.920100    -0.402555    -0.362892
         -0.382057    -2.302197     0.186930
         -0.314624     0.123757    -1.498832
    site 31:
         -1.934920    -0.350688    -0.408031
         -0.367698    -2.417706     0.188606
         -0.365023     0.166071    -1.563053
    site 32:
          3.464307     0.074672    -0.022632
         -0.096014     3.429398    -0.050931
          0.003857    -0.028224     3.376990
    site 33:
          3.443982     0.105453     0.014055
         -0.081156     3.501917     0.045964
         -0.017633     0.025842     3.387108
    site 34:
          3.443982     0.105453     0.014055
         -0.081156     3.501917     0.045964
         -0.017633     0.025842     3.387108
    site 35:
          3.464307     0.074672    -0.022632
         -0.096014     3.429398    -0.050931
          0.003857    -0.028224     3.376990
    site 36:
          3.543313    -0.126209     0.002451
          0.085482     3.499163    -0.021115
         -0.004339    -0.036763     3.481083
    site 37:
          3.898470    -0.097657    -0.017511
          0.139724     3.989769     0.015696
         -0.019124     0.048047     4.068102
    site 38:
          3.885910    -0.071723     0.000290
          0.144379     3.885230     0.010877
         -0.004933    -0.011185     4.244284
    site 39:
          3.866235    -0.171380    -0.001436
          0.124412     3.867111     0.001630
          0.009028     0.005842     4.185307
  Z* charge neutrality: 0.01422156 e pre-enforcement
  ε∞ is read to err by 0.004701, Z* by 0.001786 e
```

This build chooses its own k-points for the field. Its relative estimates, times the values, put the error of ε∞ at 0.0047 and that of the charges at 0.00179 e.

The principal values of the electronic permittivity ε∞ are 3.170, 3.479 and 3.485, with a mean of 3.378. Their square roots, 1.781, 1.865 and 1.867, are the refractive indices well below the gap and above the vibrations.

## Born charges

A Born charge Z*(αβ) is the dipole along α that appears for each Å that the atom moves along β, which is also the force along β in a field along α. The charges have to sum to zero over the cell. Our DFT code's raw ones missed that by 0.014 e, which it took off itself. The printed tensors come to the following in e, for one atom of each site:

| Site | Atoms | Mean | Principal values of the symmetric part |
| --- | --- | --- | --- |
| B1 | 2 | 2.204 | 0.88 2.86 2.87 |
| B2 | 2 | 2.230 | 0.90 2.86 2.93 |
| B5 | 2 | 2.198 | 0.86 2.84 2.89 |
| B6 | 2 | 2.227 | 0.93 2.85 2.91 |
| O1 | 2 | -1.962 | -2.61 -2.06 -1.21 |
| O2 | 2 | -1.988 | -2.68 -2.06 -1.22 |
| O3 | 2 | -1.961 | -2.58 -2.09 -1.22 |
| O4 | 2 | -1.967 | -2.61 -2.09 -1.20 |
| O5 | 2 | -1.964 | -2.58 -2.08 -1.22 |
| O6 | 2 | -1.975 | -2.67 -2.08 -1.18 |
| O9 | 2 | -1.919 | -2.58 -1.95 -1.23 |
| O10 | 2 | -1.960 | -2.61 -2.08 -1.19 |
| O13 | 2 | -1.972 | -2.61 -2.09 -1.22 |
| O14 | 2 | -1.907 | -2.55 -1.97 -1.21 |
| O15 | 2 | -1.968 | -2.60 -2.08 -1.22 |
| O16 | 2 | -1.919 | -2.59 -1.94 -1.23 |
| Ga1 | 2 | 3.424 | 3.35 3.45 3.47 |
| Ga2 | 2 | 3.444 | 3.38 3.44 3.51 |
| Ga5 | 1 | 3.508 | 3.46 3.51 3.55 |
| Y1 | 1 | 3.985 | 3.89 3.99 4.08 |
| Y2 | 1 | 4.005 | 3.85 3.92 4.24 |
| Y3 | 1 | 3.973 | 3.84 3.89 4.19 |

The mean Born charges are +2.21 on B (nominally +3), -1.96 on O (nominally -2), +3.45 on Ga (nominally +3) and +3.99 on Y (nominally +3). A Born charge differs from the ion's own charge because electrons shift along the bonds as their lengths change. The nominal charges are only those assumed for the formula, and needn't be the ions' own.

## The lattice's part

In a slow field the ions move too, along the modes that were calculated for the vibrations at Γ. A mode with the mass-weighted eigenvector e has the dipole p(α) = Σ Z*(αβ) e(β)/√m, summed over the atoms, and adds 4π(e²/4πε₀) p(α) p(β)/(V ω²) to the permittivity, where e²/4πε₀ = 14.400 eV Å.

For the mode that adds most, at 190 cm⁻¹ (Au), |p|² is 1.16233 e²/amu, ω² is 0.13318 eV/Å²/amu and V is 386.68 Å³. So it adds 4π × 14.400 × 1.16233/(386.68 × 0.13318) = 4.084 to the trace, or 1.361 to the mean. All the real modes that carry a dipole follow.

| cm⁻¹ | Symmetry | Dipole p (e/√amu) | Δε xx | yy | zz | yz | xz | xy | Mean |
| --- | --- | --- | --- | --- | --- | --- | --- | --- | --- |
| 68.4 | Au | -0.1869 0.1471 -0.0795 | 0.950 | 0.589 | 0.172 | -0.318 | 0.404 | -0.748 | 0.570 |
| 100.4 | Au | -0.1579 -0.1022 -0.0270 | 0.315 | 0.132 | 0.009 | 0.035 | 0.054 | 0.204 | 0.152 |
| 114.0 | Au | 0.0767 0.1831 0.0586 | 0.058 | 0.328 | 0.034 | 0.105 | 0.044 | 0.137 | 0.140 |
| 120.1 | Au | 0.1040 -0.0242 -0.0270 | 0.095 | 0.005 | 0.006 | 0.006 | -0.025 | -0.022 | 0.036 |
| 123.2 | Au | 0.4399 -0.0882 0.0690 | 1.624 | 0.065 | 0.040 | -0.051 | 0.255 | -0.326 | 0.576 |
| 139.5 | Au | -0.1565 -0.3236 -0.1003 | 0.160 | 0.684 | 0.066 | 0.212 | 0.103 | 0.331 | 0.303 |
| 141.5 | Au | -0.3048 -0.2377 0.2078 | 0.590 | 0.359 | 0.274 | -0.314 | -0.402 | 0.460 | 0.408 |
| 148.3 | Au | -0.2023 0.5974 0.1633 | 0.237 | 2.066 | 0.154 | 0.565 | -0.191 | -0.700 | 0.819 |
| 162.2 | Au | 0.3656 0.1261 -0.1984 | 0.647 | 0.077 | 0.190 | -0.121 | -0.351 | 0.223 | 0.305 |
| 162.6 | Au | 0.1303 0.1529 -0.0572 | 0.082 | 0.113 | 0.016 | -0.042 | -0.036 | 0.096 | 0.070 |
| 173.0 | Au | 0.0063 -0.2528 0.2086 | 0.000 | 0.272 | 0.185 | -0.224 | 0.006 | -0.007 | 0.152 |
| 190.3 | Au | -0.1492 -0.1100 -1.0621 | 0.078 | 0.043 | 3.963 | 0.411 | 0.557 | 0.058 | 1.361 |
| 205.1 | Au | 0.0295 -0.0166 -0.2385 | 0.003 | 0.001 | 0.172 | 0.012 | -0.021 | -0.001 | 0.058 |
| 213.1 | Au | 0.1071 -0.1375 0.2034 | 0.032 | 0.053 | 0.116 | -0.078 | 0.061 | -0.041 | 0.067 |
| 220.4 | Au | 0.0644 -0.0416 0.6309 | 0.011 | 0.005 | 1.043 | -0.069 | 0.107 | -0.007 | 0.353 |
| 224.0 | Au | 0.1137 -0.1039 0.2754 | 0.033 | 0.027 | 0.192 | -0.073 | 0.079 | -0.030 | 0.084 |
| 226.4 | Au | 0.2544 0.1149 -0.0592 | 0.161 | 0.033 | 0.009 | -0.017 | -0.037 | 0.073 | 0.067 |
| 241.0 | Au | 0.6558 0.1241 -0.0011 | 0.942 | 0.034 | 0.000 | 0.000 | -0.002 | 0.178 | 0.325 |
| 249.8 | Au | -0.1237 -0.5669 0.0207 | 0.031 | 0.655 | 0.001 | -0.024 | -0.005 | 0.143 | 0.229 |
| 262.2 | Au | 0.1408 -0.6537 -0.0492 | 0.037 | 0.791 | 0.004 | 0.060 | -0.013 | -0.170 | 0.277 |
| 277.8 | Au | -0.4789 0.0845 -0.0124 | 0.378 | 0.012 | 0.000 | -0.002 | 0.010 | -0.067 | 0.130 |
| 284.8 | Au | 0.3256 -0.0118 -0.3172 | 0.166 | 0.000 | 0.158 | 0.006 | -0.162 | -0.006 | 0.108 |
| 288.2 | Au | -0.0204 -0.1160 -0.1484 | 0.001 | 0.021 | 0.034 | 0.026 | 0.005 | 0.004 | 0.018 |
| 291.4 | Au | -0.0233 0.0897 0.1125 | 0.001 | 0.012 | 0.019 | 0.015 | -0.004 | -0.003 | 0.011 |
| 303.6 | Au | -0.0828 -0.1591 -0.2000 | 0.009 | 0.035 | 0.055 | 0.044 | 0.023 | 0.018 | 0.033 |
| 319.0 | Au | -0.5460 -0.4805 0.2098 | 0.373 | 0.289 | 0.055 | -0.126 | -0.143 | 0.328 | 0.239 |
| 332.2 | Au | -0.4881 0.0728 -0.0892 | 0.275 | 0.006 | 0.009 | -0.007 | 0.050 | -0.041 | 0.097 |
| 347.9 | Au | 0.2072 -0.6972 -0.0757 | 0.045 | 0.511 | 0.006 | 0.055 | -0.016 | -0.152 | 0.187 |
| 353.7 | Au | -0.4471 0.9081 -0.0071 | 0.203 | 0.839 | 0.000 | -0.007 | 0.003 | -0.413 | 0.347 |
| 355.5 | Au | 0.4600 -0.0123 -0.0359 | 0.213 | 0.000 | 0.001 | 0.000 | -0.017 | -0.006 | 0.072 |
| 358.9 | Au | 0.5853 0.2634 -0.1220 | 0.338 | 0.069 | 0.015 | -0.032 | -0.071 | 0.152 | 0.141 |
| 363.3 | Au | 0.6972 -0.2189 0.2047 | 0.469 | 0.046 | 0.040 | -0.043 | 0.138 | -0.147 | 0.185 |
| 377.1 | Au | 0.0127 -0.4514 -0.0851 | 0.000 | 0.182 | 0.006 | 0.034 | -0.001 | -0.005 | 0.063 |
| 395.9 | Au | 0.2252 -0.1227 0.5053 | 0.041 | 0.012 | 0.207 | -0.050 | 0.092 | -0.022 | 0.087 |
| 408.5 | Au | 0.5300 0.4304 -0.3123 | 0.214 | 0.141 | 0.074 | -0.103 | -0.126 | 0.174 | 0.143 |
| 430.3 | Au | 0.1535 -0.0778 -0.4099 | 0.016 | 0.004 | 0.115 | 0.022 | -0.043 | -0.008 | 0.045 |
| 434.8 | Au | 0.1112 0.1277 0.4683 | 0.008 | 0.011 | 0.148 | 0.040 | 0.035 | 0.010 | 0.056 |
| 448.0 | Au | 0.1797 0.2944 0.3093 | 0.020 | 0.055 | 0.061 | 0.058 | 0.035 | 0.034 | 0.045 |
| 490.5 | Au | 0.0369 0.0727 -0.0334 | 0.001 | 0.003 | 0.001 | -0.001 | -0.001 | 0.001 | 0.001 |
| 618.8 | Au | 0.0009 0.0333 0.0216 | 0.000 | 0.000 | 0.000 | 0.000 | 0.000 | 0.000 | 0.000 |
| 622.7 | Au | 0.1173 0.0050 -0.0333 | 0.005 | 0.000 | 0.000 | 0.000 | -0.001 | 0.000 | 0.002 |
| 643.4 | Au | 0.0873 0.1095 0.0771 | 0.002 | 0.004 | 0.002 | 0.003 | 0.002 | 0.003 | 0.003 |
| 648.7 | Au | 0.2001 -0.0311 0.0251 | 0.012 | 0.000 | 0.000 | 0.000 | 0.002 | -0.002 | 0.004 |
| 658.9 | Au | -0.0881 -0.3680 -0.0492 | 0.002 | 0.040 | 0.001 | 0.005 | 0.001 | 0.010 | 0.014 |
| 667.2 | Au | 0.2703 0.2257 0.0579 | 0.021 | 0.015 | 0.001 | 0.004 | 0.004 | 0.017 | 0.012 |
| 673.0 | Au | 0.6794 -0.0906 0.0256 | 0.130 | 0.002 | 0.000 | -0.001 | 0.005 | -0.017 | 0.044 |
| 679.2 | Au | -0.0151 0.6042 -0.1558 | 0.000 | 0.101 | 0.007 | -0.026 | 0.001 | -0.003 | 0.036 |
| 716.0 | Au | -0.0258 0.0194 1.6063 | 0.000 | 0.000 | 0.641 | 0.008 | -0.010 | 0.000 | 0.214 |
| 730.8 | Au | 0.1141 -0.2210 -0.0901 | 0.003 | 0.012 | 0.002 | 0.005 | -0.002 | -0.006 | 0.006 |
| 739.8 | Au | -0.0487 0.0726 -0.2384 | 0.001 | 0.001 | 0.013 | -0.004 | 0.003 | -0.001 | 0.005 |
| 772.4 | Au | 0.0011 -0.0016 0.0571 | 0.000 | 0.000 | 0.001 | 0.000 | 0.000 | 0.000 | 0.000 |
| 932.2 | Au | 0.1132 -0.0274 -0.0019 | 0.002 | 0.000 | 0.000 | 0.000 | 0.000 | 0.000 | 0.001 |
| 946.4 | Au | -0.1509 0.0066 -0.0019 | 0.003 | 0.000 | 0.000 | 0.000 | 0.000 | 0.000 | 0.001 |
| 954.1 | Au | -0.0373 -0.0393 -0.0124 | 0.000 | 0.000 | 0.000 | 0.000 | 0.000 | 0.000 | 0.000 |
| 963.3 | Au | -0.0408 -0.0176 -0.0089 | 0.000 | 0.000 | 0.000 | 0.000 | 0.000 | 0.000 | 0.000 |
| 1217.3 | Au | 1.8484 -0.2017 -0.0718 | 0.293 | 0.003 | 0.000 | 0.001 | -0.011 | -0.032 | 0.099 |
| 1221.5 | Au | 0.5864 1.8156 -0.0150 | 0.029 | 0.281 | 0.000 | -0.002 | -0.001 | 0.091 | 0.104 |
| 1241.1 | Au | 0.9495 -2.3965 -0.0327 | 0.074 | 0.474 | 0.000 | 0.006 | -0.003 | -0.188 | 0.183 |
| 1247.8 | Au | 1.8829 0.4918 -0.0089 | 0.290 | 0.020 | 0.000 | 0.000 | -0.001 | 0.076 | 0.103 |
| 1266.6 | Au | 1.3438 0.8632 0.0688 | 0.143 | 0.059 | 0.000 | 0.005 | 0.007 | 0.092 | 0.068 |
| 1278.0 | Au | -0.1297 0.4315 -0.0687 | 0.001 | 0.015 | 0.000 | -0.002 | 0.001 | -0.004 | 0.005 |
| 1295.7 | Au | -0.6740 0.4369 -0.1471 | 0.034 | 0.014 | 0.002 | -0.005 | 0.008 | -0.022 | 0.017 |
| 1349.2 | Au | 0.2640 -0.4342 -0.0640 | 0.005 | 0.013 | 0.000 | 0.002 | -0.001 | -0.008 | 0.006 |

With ε∞, the static permittivity is:

```
13.389  -0.293   0.391
-0.293  13.119   0.004
 0.391   0.004  11.494
```

Its principal values are 11.41, 12.96 and 13.63, with a mean of 12.67, of which the lattice gives 73%. It is the value at fixed cell shape, harmonic and at 0 K.

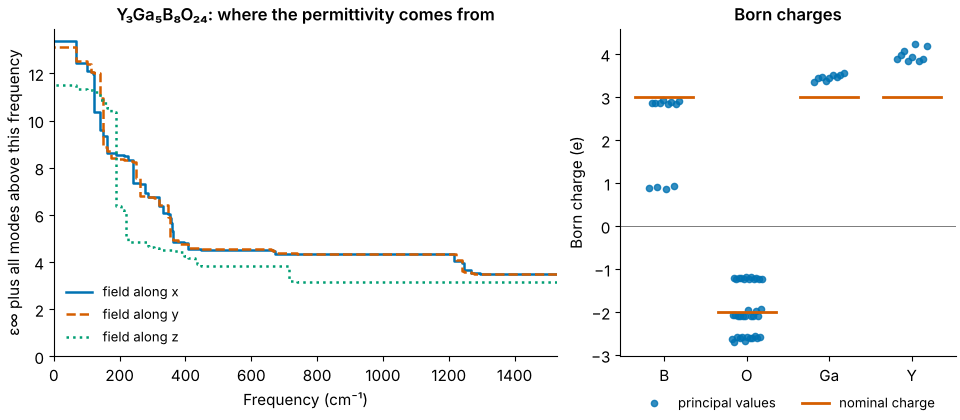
Left: the diagonal entries of the permittivity of polymorph F1 of Y3Ga5B8O24, as ε∞ plus what each real polar mode adds, summed from the highest mode down, so that they reach the static values at zero frequency. Right: the three principal values of the Born charge of each site, by element.

## Longitudinal modes

A long longitudinal wave of polarisation carries its own field, which stiffens it. For a wave along the unit vector q, the dynamical matrix gains 4π(e²/4πε₀) (q·p)(q·p)′/(V q·ε∞·q) between any two polar modes. The table has the polar modes' frequencies in cm⁻¹, in order, without that field and for waves along each axis. A row needn't be one mode throughout, since the field mixes them.

| No field | q along x | q along y | q along z |
| --- | --- | --- | --- |
| 68.4 | 70.6 | 69.8 | 68.9 |
| 100.4 | 101.3 | 100.8 | 100.5 |
| 114.0 | 114.1 | 115.0 | 114.1 |
| 120.1 | 120.2 | 120.1 | 120.1 |
| 123.2 | 129.3 | 123.4 | 123.3 |
| 139.5 | 139.9 | 140.4 | 139.7 |
| 141.5 | 144.9 | 142.6 | 142.6 |
| 148.3 | 150.9 | 159.5 | 148.9 |
| 162.2 | 162.6 | 162.4 | 162.5 |
| 162.6 | 170.8 | 166.8 | 163.0 |
| 173.0 | 173.1 | 179.1 | 173.6 |
| 190.3 | 191.3 | 191.1 | 203.8 |
| 205.1 | 205.1 | 205.1 | 210.1 |
| 213.1 | 213.4 | 213.7 | 214.4 |
| 220.4 | 220.4 | 220.4 | 223.5 |
| 224.0 | 224.1 | 224.2 | 226.4 |
| 226.4 | 227.6 | 226.7 | 241.0 |
| 241.0 | 249.0 | 241.2 | 249.8 |
| 249.8 | 253.2 | 254.0 | 261.9 |
| 262.2 | 262.9 | 276.3 | 269.3 |
| 277.8 | 281.5 | 279.4 | 277.8 |
| 284.8 | 288.2 | 284.8 | 287.5 |
| 288.2 | 290.2 | 288.8 | 290.8 |
| 291.4 | 291.4 | 291.7 | 298.1 |
| 303.6 | 303.8 | 304.2 | 310.2 |
| 319.0 | 323.4 | 323.1 | 325.1 |
| 332.2 | 336.7 | 332.3 | 333.3 |
| 347.9 | 348.3 | 349.9 | 348.3 |
| 353.7 | 354.4 | 355.5 | 353.7 |
| 355.5 | 356.8 | 358.6 | 355.6 |
| 358.9 | 361.1 | 362.9 | 359.5 |
| 363.3 | 377.1 | 373.4 | 365.4 |
| 377.1 | 392.2 | 395.0 | 377.3 |
| 395.9 | 400.1 | 401.2 | 402.4 |
| 408.5 | 428.8 | 429.4 | 413.6 |
| 430.3 | 434.1 | 432.8 | 432.1 |
| 434.8 | 444.6 | 439.9 | 444.5 |
| 448.0 | 465.7 | 467.8 | 471.1 |
| 490.5 | 490.6 | 491.1 | 490.6 |
| 618.8 | 618.8 | 618.9 | 618.8 |
| 622.7 | 623.0 | 622.7 | 622.7 |
| 643.4 | 643.5 | 643.6 | 643.5 |
| 648.7 | 649.4 | 648.7 | 648.7 |
| 658.9 | 659.1 | 661.1 | 659.0 |
| 667.2 | 667.8 | 668.1 | 667.2 |
| 673.0 | 679.2 | 673.1 | 673.0 |
| 679.2 | 687.4 | 690.8 | 679.5 |
| 716.0 | 716.0 | 716.0 | 730.7 |
| 730.8 | 731.2 | 732.2 | 739.2 |
| 739.8 | 739.9 | 740.0 | 772.3 |
| 772.4 | 772.4 | 772.4 | 806.6 |
| 932.2 | 932.3 | 932.2 | 932.2 |
| 946.4 | 946.7 | 946.4 | 946.4 |
| 954.1 | 954.1 | 954.1 | 954.1 |
| 963.3 | 963.3 | 963.3 | 963.3 |
| 1217.3 | 1220.9 | 1217.3 | 1217.4 |
| 1221.5 | 1228.3 | 1227.8 | 1221.5 |
| 1241.1 | 1242.5 | 1247.6 | 1241.1 |
| 1247.8 | 1261.1 | 1263.8 | 1247.8 |
| 1266.6 | 1277.9 | 1277.2 | 1266.7 |
| 1278.0 | 1292.8 | 1294.3 | 1278.1 |
| 1295.7 | 1347.6 | 1344.4 | 1296.1 |
| 1349.2 | 1406.4 | 1406.2 | 1349.3 |

The Lyddane–Sachs–Teller relation checks the bookkeeping: the product of the squared frequencies with the field, over that without it, has to equal ε(0)/ε∞ along q. Along x the product is 3.848, and 13.389/3.479 = 3.848. Along y the product is 3.765, and 13.119/3.485 = 3.765. Along z the product is 3.625, and 11.494/3.170 = 3.625.

Over all directions the highest polar vibration reaches 1408 cm⁻¹, against 1349 without the field.

## Error bars

The mean of ε∞ is 3.38 ± 0.01. Worked out again, it changes by 0.005 with ε∞ raised by the program's estimate of its error.

The mean static permittivity is 12.67 ± 0.04. Worked out again, it changes by 0.030 with every frequency raised by 0.05%, as the tests moved the first frozen mode, with its noise added in quadrature; by 0.008 with the Born charges raised by the program's estimate of their error; by 0.005 with ε∞ raised by the program's estimate of its error. In quadrature those give 0.031.

The error bars are numerical, and rounded up. They leave out the functional's own error, which is usually the larger, and all effects of temperature.

```
Our DFT code, r²SCAN, ε∞ and the Born charges: 40 atoms (P-1 at rest), 4×3×2 k-points, 500 eV, 4 s on one NVIDIA H100 GPU
```

## Limits

The static value is harmonic, at 0 K and fixed cell shape, and leaves out any conduction by ions or electrons.
